# Phonon polaritons: TaBi6SbF40, polymorph F1

The nominal charges in TaBi6SbF40 are Ta +5, Bi +5, Sb +5 and F -1.

## Ordering F1-3 (Cm)

It stands for 36% of the polymorph at 300 K. Its modes are its own, so what follows isn't averaged with other orderings.

The modes are from r²SCAN+rVV10, and the response to a field from r²SCAN, in our DFT code.

Light and a polar vibration of the same frequency mix into a phonon polariton. Its wave vector is k = 2πν√ε(ν), where ε(ν) is ε∞ plus each mode's S/(ν₀² − ν²). The strengths S follow from the Born charges and the modes, and are printed in the log of the infrared spectrum.

With ε∞ of 2.582, 2.606 and 2.561 along x, y and z, and without damping, these give the following. A dash marks a negative permittivity, at which no wave travels. Only the diagonal is used, which is approximate in a crystal of this low symmetry.

| cm⁻¹ | ε xx | ε yy | ε zz | k/2π along x, y, z's fields (cm⁻¹) |
| --- | --- | --- | --- | --- |
| 10.4 | 6.77 | 8.45 | 4.79 | 27 30 23 |
| 20.4 | 6.84 | 8.58 | 4.81 | 53 60 45 |
| 30.4 | 6.95 | 8.80 | 4.86 | 80 90 67 |
| 40.4 | 7.11 | 9.11 | 4.82 | 108 122 89 |
| 50.4 | 5.06 | 9.75 | 4.39 | 113 157 106 |
| 60.4 | 6.18 | 10.37 | 5.03 | 150 195 135 |
| 70.4 | 15.55 | 12.38 | 7.74 | 278 248 196 |
| 80.4 | 8.71 | 17.32 | 5.43 | 237 335 187 |
| 90.4 | 10.43 | -30.46 | 5.87 | 292 – 219 |
| 100.4 | -3.11 | 1.84 | -6.02 | – 136 – |
| 110.4 | 12.51 | 8.52 | 7.45 | 390 322 301 |
| 120.4 | 14.98 | 13.92 | 7.11 | 466 449 321 |
| 130.4 | 5.71 | -43.70 | 6.63 | 312 – 336 |
| 140.4 | 7.38 | -1.25 | 8.20 | 381 – 402 |
| 150.4 | -43.71 | 4.07 | -12.28 | – 303 – |
| 160.4 | 32.68 | -30.41 | 20.81 | 917 – 732 |
| 170.4 | -20.75 | -8.20 | 0.36 | – – 103 |
| 180.4 | 4.51 | -3.53 | 2.53 | 383 – 287 |
| 190.4 | -6.18 | -4.48 | 0.06 | – – 45 |
| 200.4 | -3.80 | -9.98 | 4.94 | – – 445 |
| 210.4 | -1.02 | -2.13 | -7.26 | – – – |
| 220.4 | 1.57 | 0.58 | -0.75 | 276 168 – |
| 230.4 | 0.84 | 0.48 | 0.98 | 212 159 228 |
| 240.4 | 1.15 | 2.34 | 5.11 | 257 368 543 |
| 250.4 | 1.67 | 1.26 | 1.12 | 323 281 265 |
| 260.4 | 1.52 | 2.39 | 1.90 | 321 402 359 |
| 270.4 | 2.37 | -0.10 | -1.92 | 416 – – |
| 280.4 | 0.35 | 1.40 | 1.15 | 166 332 301 |
| 290.4 | 1.54 | 1.82 | 1.63 | 361 392 370 |
| 300.4 | 1.92 | 2.10 | 1.87 | 416 435 411 |
| 310.4 | 2.16 | 2.32 | 2.04 | 456 473 443 |
| 320.4 | 2.35 | 2.52 | 2.17 | 491 508 472 |
| 330.4 | 2.51 | 2.70 | 2.28 | 523 543 499 |
| 340.4 | 2.66 | 2.87 | 2.38 | 555 577 525 |
| 350.4 | 2.80 | 3.05 | 2.47 | 587 612 551 |
| 360.4 | 2.95 | 3.24 | 2.55 | 618 648 576 |
| 370.4 | 3.09 | 3.44 | 2.63 | 652 687 601 |
| 380.4 | 3.25 | 3.68 | 2.71 | 686 730 626 |
| 390.4 | 3.43 | 4.00 | 2.79 | 723 781 652 |
| 400.4 | 3.64 | 4.59 | 2.88 | 764 858 679 |
| 410.4 | 3.91 | 2.99 | 2.98 | 811 710 708 |
| 420.4 | 4.25 | 4.58 | 3.10 | 867 899 740 |
| 430.4 | 4.74 | 5.42 | 3.25 | 937 1002 776 |
| 440.4 | 5.55 | 6.69 | 3.49 | 1038 1139 823 |
| 450.4 | 7.19 | 9.36 | 3.95 | 1208 1378 895 |
| 460.4 | 13.22 | 25.99 | 5.50 | 1674 2347 1080 |
| 470.4 | -44.66 | -35.88 | -9.39 | – – – |
| 480.4 | -3.63 | -5.94 | 1.27 | – – 540 |
| 490.4 | -0.20 | -2.11 | 2.19 | – – 725 |
| 500.4 | 0.94 | -0.55 | 2.61 | 486 – 808 |
| 510.4 | -1.23 | 0.33 | 1.92 | – 295 708 |
| 520.4 | 1.04 | 0.94 | 2.65 | 531 504 847 |
| 530.4 | 1.65 | 1.42 | 2.89 | 682 632 902 |
| 540.4 | 2.10 | 1.87 | 3.10 | 783 739 952 |
| 550.4 | 2.56 | 2.40 | 3.34 | 880 852 1006 |
| 560.4 | 3.34 | 3.28 | 3.74 | 1025 1015 1083 |
| 570.4 | 2.99 | 8.40 | 3.63 | 987 1653 1086 |
| 580.4 | 4.50 | 1.20 | 4.33 | 1232 636 1208 |
| 590.4 | -8812.36 | 14.55 | -471.47 | – 2252 – |
| 600.4 | -14.76 | -1.04 | 8.38 | – – 1738 |
| 610.4 | 0.86 | 0.38 | 12.24 | 566 375 2136 |
| 620.4 | 0.13 | 4.16 | -1.37 | 223 1266 – |
| 630.4 | 1.16 | 1.19 | 2.14 | 680 689 922 |
| 640.4 | 1.21 | 1.54 | 0.91 | 704 794 612 |
| 650.4 | 2.42 | 1.84 | 4.73 | 1012 882 1414 |
| 660.4 | 1.20 | 2.23 | -1.15 | 724 985 – |
| 670.4 | 3.58 | 3.30 | 1.73 | 1268 1218 881 |
| 680.4 | -0.02 | -0.31 | 0.68 | – – 561 |
| 690.4 | 1.13 | 1.83 | 1.41 | 734 935 819 |
| 700.4 | 1.76 | 4.04 | 2.60 | 929 1407 1129 |
| 710.4 | 1.23 | -0.71 | 0.70 | 789 – 593 |
| 720.4 | 1.54 | 0.82 | 1.31 | 895 652 823 |
| 730.4 | 1.74 | 1.21 | 1.52 | 964 802 900 |
| 740.4 | 2.28 | 1.40 | 1.67 | 1117 877 957 |
| 750.4 | 1.35 | 1.53 | 1.71 | 871 929 981 |
| 760.4 | 1.64 | 1.63 | 1.79 | 974 970 1018 |
| 770.4 | 1.74 | 1.70 | 1.85 | 1018 1004 1049 |
| 780.4 | 1.81 | 1.76 | 1.91 | 1050 1035 1077 |
| 790.4 | 1.86 | 1.81 | 1.95 | 1079 1064 1103 |
| 800.4 | 1.90 | 1.85 | 1.99 | 1105 1090 1128 |
| 810.4 | 1.94 | 1.89 | 2.02 | 1129 1115 1152 |
| 820.4 | 1.97 | 1.93 | 2.05 | 1152 1139 1174 |
| 830.4 | 2.00 | 1.96 | 2.07 | 1175 1162 1196 |
| 840.4 | 2.03 | 1.99 | 2.10 | 1196 1184 1217 |
| 850.4 | 2.05 | 2.01 | 2.12 | 1218 1206 1238 |
| 860.4 | 2.07 | 2.04 | 2.14 | 1238 1228 1258 |
| 870.4 | 2.09 | 2.06 | 2.16 | 1259 1248 1278 |
| 880.4 | 2.11 | 2.08 | 2.17 | 1279 1269 1298 |
| 890.4 | 2.13 | 2.10 | 2.19 | 1299 1289 1318 |
| 900.4 | 2.14 | 2.11 | 2.20 | 1318 1309 1337 |
| 910.4 | 2.16 | 2.13 | 2.22 | 1337 1329 1356 |
| 920.4 | 2.17 | 2.15 | 2.23 | 1356 1348 1374 |
| 930.4 | 2.18 | 2.16 | 2.24 | 1375 1368 1393 |

Where some of the whole tensor's principal values are negative and others positive the crystal is hyperbolic, and guides light on cones. These are the ranges over which the number of negative values stays the same, leaving out those narrower than 3 cm⁻¹:

| From (cm⁻¹) | To (cm⁻¹) | Signs |
| --- | --- | --- |
| 90 | 95 | one principal value negative |
| 158 | 162 | one principal value negative |
| 172 | 176 | all three negative |
| 178 | 181 | two negative |
| 193 | 197 | one principal value negative |
| 198 | 206 | two negative |
| 207 | 212 | all three negative |
| 213 | 217 | two negative |
| 276 | 280 | one principal value negative |
| 469 | 494 | two negative |
| 500 | 506 | one principal value negative |
| 508 | 517 | one principal value negative |
| 574 | 578 | one principal value negative |
| 600 | 603 | two negative |
| 608 | 612 | one principal value negative |
| 614 | 617 | one principal value negative |
| 617 | 621 | one principal value negative |
| 635 | 640 | one principal value negative |
| 655 | 666 | one principal value negative |
| 673 | 676 | one principal value negative |
| 677 | 680 | two negative |
| 705 | 709 | two negative |
| 709 | 713 | one principal value negative |

A flat face binds a surface polariton near where ε rises through −1, and a small sphere resonates where it rises through −2. Taking each axis as if it were isotropic, and leaving out crossings that lie within 1 cm⁻¹ of a mode with strength along that axis:

| Axis | ε = −1 (cm⁻¹) | ε = −2 (cm⁻¹) |
| --- | --- | --- |
| x | 103, 127, 147, 152, 163, 179, 186, 191, 210, 223, 278, 487, 511, 592, 597, 603, 609, 616, 656, 674, 678 | 103, 127, 147, 152, 163, 179, 186, 191, 204, 208, 223, 278, 484, 510, 592, 597, 603, 608, 615, 656, 678 |
| y | 95, 140, 157, 182, 186, 215, 223, 269, 497, 577, 680, 710 | 140, 157, 181, 185, 211, 268, 491, 576, 599, 679, 708 |
| z | 146, 170, 178, 186, 195, 220, 223, 271, 474, 608, 621, 637, 661, 674, 706 | 170, 176, 194, 214, 219, 473, 608, 619, 637, 659, 706 |

With a break of under 0.5 cm⁻¹ taken as none, the widest band in which ε is under −1 is 468.8–487.1 cm⁻¹ along x, 467.6–496.8 cm⁻¹ along y and 207.0–215.0 cm⁻¹ along z. Such a band can end within 1 cm⁻¹ of a mode, and so at a crossing that the table leaves out.

Along z the end at 215.0 cm⁻¹ is only a weak mode's break. With breaks of under 2 cm⁻¹ passed over, as a little damping would close them, the band goes on to 220 cm⁻¹.

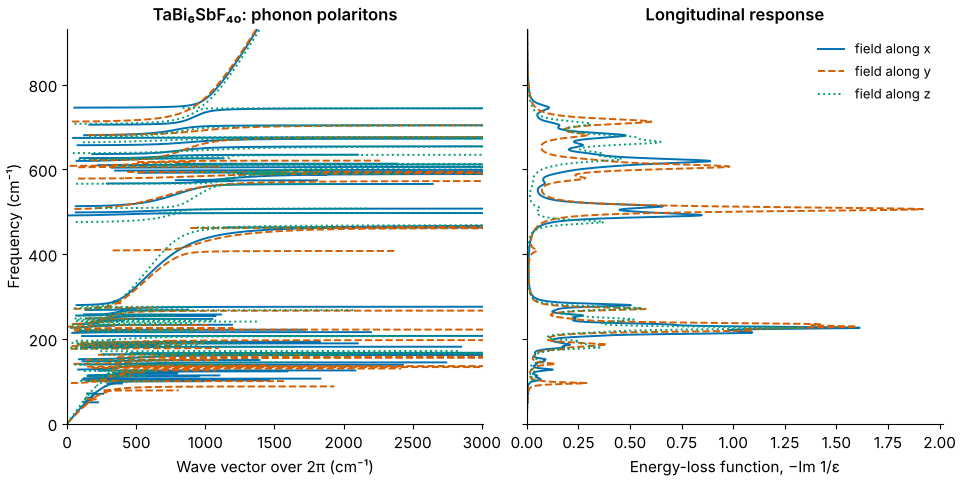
Left: the dispersion of light in ordering F1-3 (Cm), without damping, for a field along each Cartesian axis. No wave travels where a curve is missing. Right: the energy-loss function with the assumed widths, which peaks at the longitudinal frequencies.

The widest ranges over which it is hyperbolic without a break, on a grid with steps of 0.16 cm⁻¹, are 468–506, 608–625 and 193–206 cm⁻¹.

## Ordering F1-1 (P1)

It stands for 28% of the polymorph at 300 K. Its modes are its own, so what follows isn't averaged with other orderings.

The modes are from r²SCAN+rVV10, and the response to a field from r²SCAN, in our DFT code.

Light and a polar vibration of the same frequency mix into a phonon polariton. Its wave vector is k = 2πν√ε(ν), where ε(ν) is ε∞ plus each mode's S/(ν₀² − ν²). The strengths S follow from the Born charges and the modes, and are printed in the log of the infrared spectrum.

With ε∞ of 2.600, 2.592 and 2.554 along x, y and z, and without damping, these give the following. A dash marks a negative permittivity, at which no wave travels. Only the diagonal is used, which is approximate in a crystal of this low symmetry.

| cm⁻¹ | ε xx | ε yy | ε zz | k/2π along x, y, z's fields (cm⁻¹) |
| --- | --- | --- | --- | --- |
| 10.4 | 7.84 | 7.26 | 4.83 | 29 28 23 |
| 20.4 | 7.95 | 7.34 | 4.85 | 58 55 45 |
| 30.4 | 8.16 | 7.49 | 4.90 | 87 83 67 |
| 40.4 | 8.29 | 7.61 | 4.98 | 116 111 90 |
| 50.4 | 8.85 | 8.12 | 5.08 | 150 144 114 |
| 60.4 | 8.26 | 8.62 | 5.22 | 174 177 138 |
| 70.4 | 10.34 | 13.00 | 6.64 | 226 254 181 |
| 80.4 | 14.23 | 11.08 | 5.31 | 303 268 185 |
| 90.4 | -10.30 | -0.61 | 5.77 | – – 217 |
| 100.4 | 21.35 | 8.15 | 8.99 | 464 287 301 |
| 110.4 | 8.59 | 9.07 | 6.24 | 324 332 276 |
| 120.4 | 31.20 | 20.06 | 8.32 | 673 539 347 |
| 130.4 | 418.11 | 38.09 | 8.31 | 2666 805 376 |
| 140.4 | 2.31 | 6.96 | 5.16 | 214 370 319 |
| 150.4 | 16.25 | 24.84 | 14.09 | 606 750 565 |
| 160.4 | 30.25 | 24.18 | 2.40 | 882 789 249 |
| 170.4 | -22.88 | -5.56 | 2.85 | – – 288 |
| 180.4 | -2.58 | -0.96 | -2.62 | – – – |
| 190.4 | 1.86 | 1.84 | -8.97 | 260 259 – |
| 200.4 | -4.53 | -3.34 | -2.03 | – – – |
| 210.4 | -2.36 | -3.20 | -3.22 | – – – |
| 220.4 | -2.83 | -2.00 | -0.39 | – – – |
| 230.4 | -1.28 | -0.49 | 0.62 | – – 181 |
| 240.4 | 0.99 | -0.27 | -0.98 | 239 – – |
| 250.4 | 0.25 | 1.30 | -1.75 | 125 286 – |
| 260.4 | 2.31 | 13.14 | 5.08 | 396 944 587 |
| 270.4 | 51.68 | 14.32 | 4.23 | 1944 1023 556 |
| 280.4 | 2.87 | 13.11 | 1.82 | 475 1015 378 |
| 290.4 | 1.70 | 1.45 | 1.72 | 378 350 381 |
| 300.4 | 2.02 | 1.86 | 1.44 | 427 410 361 |
| 310.4 | 2.25 | 2.17 | 1.96 | 465 457 435 |
| 320.4 | 2.44 | 2.38 | 2.14 | 500 494 468 |
| 330.4 | 2.61 | 2.56 | 2.26 | 534 528 497 |
| 340.4 | 2.77 | 2.72 | 2.37 | 567 561 524 |
| 350.4 | 2.94 | 2.88 | 2.46 | 600 594 550 |
| 360.4 | 3.10 | 3.04 | 2.55 | 635 628 575 |
| 370.4 | 3.29 | 3.20 | 2.63 | 671 663 601 |
| 380.4 | 3.49 | 3.39 | 2.71 | 711 700 627 |
| 390.4 | 3.74 | 3.60 | 2.80 | 755 741 653 |
| 400.4 | 4.06 | 3.83 | 2.89 | 807 783 681 |
| 410.4 | 4.62 | 4.17 | 3.01 | 883 838 712 |
| 420.4 | 2.20 | 4.40 | 3.03 | 624 882 732 |
| 430.4 | 5.06 | 5.23 | 3.31 | 968 985 783 |
| 440.4 | 6.63 | 6.57 | 3.67 | 1134 1128 843 |
| 450.4 | 12.12 | 11.58 | 4.88 | 1568 1533 995 |
| 460.4 | -1.69 | -0.76 | 1.47 | – – 558 |
| 470.4 | 17.50 | 11.59 | 4.59 | 1968 1602 1008 |
| 480.4 | -6.26 | -12.66 | -0.13 | – – – |
| 490.4 | -1.67 | -2.38 | 1.84 | – – 666 |
| 500.4 | 0.42 | -0.31 | 2.40 | 325 – 776 |
| 510.4 | 1.97 | 0.71 | 2.78 | 717 430 851 |
| 520.4 | -0.69 | 1.05 | 2.46 | – 532 816 |
| 530.4 | 1.18 | 1.63 | 2.87 | 577 676 899 |
| 540.4 | 1.81 | 2.06 | 3.10 | 726 776 951 |
| 550.4 | 2.35 | 2.54 | 3.35 | 844 878 1007 |
| 560.4 | 3.15 | 3.40 | 3.78 | 995 1033 1089 |
| 570.4 | 1.18 | -7.85 | 1.51 | 620 – 701 |
| 580.4 | 2.80 | 3.24 | 4.29 | 971 1045 1202 |
| 590.4 | 18.39 | 7.77 | 5.70 | 2532 1646 1409 |
| 600.4 | -0.27 | 0.71 | 9.81 | – 504 1880 |
| 610.4 | 0.13 | 1.25 | 17.73 | 223 683 2570 |
| 620.4 | 0.66 | 0.19 | -1.99 | 504 270 – |
| 630.4 | 1.39 | 1.15 | 0.14 | 743 677 238 |
| 640.4 | 1.26 | 0.92 | 1.22 | 719 613 708 |
| 650.4 | 1.85 | 1.55 | 1.99 | 884 810 918 |
| 660.4 | 2.63 | 2.10 | 3.36 | 1070 957 1211 |
| 670.4 | 2.54 | 2.77 | -0.54 | 1069 1116 – |
| 680.4 | -0.43 | 0.87 | 1.15 | – 636 729 |
| 690.4 | 0.85 | 1.46 | 1.81 | 637 834 929 |
| 700.4 | 1.76 | 3.43 | 5.37 | 929 1297 1623 |
| 710.4 | 1.73 | 2.30 | 1.70 | 933 1078 927 |
| 720.4 | 1.24 | 0.68 | 0.53 | 801 592 525 |
| 730.4 | 1.53 | 1.28 | 1.20 | 904 826 799 |
| 740.4 | 1.72 | 1.51 | 1.45 | 971 908 891 |
| 750.4 | 3.40 | 2.11 | 1.62 | 1384 1091 956 |
| 760.4 | 1.59 | 1.63 | 1.70 | 958 971 990 |
| 770.4 | 1.72 | 1.73 | 1.78 | 1011 1012 1027 |
| 780.4 | 1.80 | 1.79 | 1.84 | 1046 1044 1059 |
| 790.4 | 1.85 | 1.84 | 1.89 | 1075 1072 1088 |
| 800.4 | 1.89 | 1.88 | 1.94 | 1101 1098 1115 |
| 810.4 | 1.93 | 1.92 | 1.98 | 1126 1123 1140 |
| 820.4 | 1.96 | 1.95 | 2.01 | 1149 1147 1164 |
| 830.4 | 1.99 | 1.98 | 2.04 | 1172 1170 1187 |
| 840.4 | 2.02 | 2.01 | 2.07 | 1194 1192 1209 |
| 850.4 | 2.04 | 2.04 | 2.09 | 1215 1213 1230 |
| 860.4 | 2.06 | 2.06 | 2.11 | 1236 1234 1251 |
| 870.4 | 2.08 | 2.08 | 2.13 | 1257 1255 1271 |
| 880.4 | 2.10 | 2.10 | 2.15 | 1277 1275 1292 |
| 890.4 | 2.12 | 2.12 | 2.17 | 1297 1295 1311 |
| 900.4 | 2.14 | 2.13 | 2.18 | 1316 1315 1331 |
| 910.4 | 2.15 | 2.15 | 2.20 | 1336 1334 1350 |
| 920.4 | 2.17 | 2.16 | 2.21 | 1355 1353 1369 |
| 930.4 | 2.18 | 2.18 | 2.22 | 1374 1373 1388 |
| 940.4 | 2.19 | 2.19 | 2.24 | 1393 1391 1406 |

Where some of the whole tensor's principal values are negative and others positive the crystal is hyperbolic, and guides light on cones. These are the ranges over which the number of negative values stays the same, leaving out those narrower than 3 cm⁻¹:

| From (cm⁻¹) | To (cm⁻¹) | Signs |
| --- | --- | --- |
| 89 | 94 | one principal value negative |
| 157 | 161 | one principal value negative |
| 170 | 175 | two negative |
| 199 | 204 | two negative |
| 212 | 218 | all three negative |
| 271 | 274 | one principal value negative |
| 456 | 460 | two negative |
| 476 | 488 | two negative |
| 489 | 498 | two negative |
| 498 | 509 | one principal value negative |
| 517 | 524 | one principal value negative |
| 573 | 576 | one principal value negative |
| 608 | 611 | two negative |
| 617 | 623 | one principal value negative |
| 624 | 630 | one principal value negative |
| 667 | 674 | one principal value negative |
| 676 | 683 | one principal value negative |
| 685 | 688 | one principal value negative |
| 703 | 711 | one principal value negative |
| 714 | 720 | one principal value negative |

A flat face binds a surface polariton near where ε rises through −1, and a small sphere resonates where it rises through −2. Taking each axis as if it were isotropic, and leaving out crossings that lie within 1 cm⁻¹ of a mode with strength along that axis:

| Axis | ε = −1 (cm⁻¹) | ε = −2 (cm⁻¹) |
| --- | --- | --- |
| x | 93, 159, 184, 187, 198, 203, 211, 216, 227, 231, 272, 461, 492, 520, 595, 600, 609, 679 | 92, 159, 184, 202, 214, 272, 460, 487, 490, 519, 595, 599, 608, 678 |
| y | 90, 159, 165, 171, 193, 203, 216, 283, 460, 496, 600, 608, 618, 677, 704, 716 | 90, 159, 171, 193, 202, 211, 282, 460, 492, 599, 677, 704, 715 |
| z | 160, 201, 211, 218, 458, 479, 621, 626, 670, 705, 716 | 159, 200, 211, 216, 458, 479, 620, 624, 669, 705, 715 |

With a break of under 0.5 cm⁻¹ taken as none, the widest band in which ε is under −1 is 473.5–488.0 cm⁻¹ along x, 476.2–495.9 cm⁻¹ along y and 212.2–218.4 cm⁻¹ along z. Such a band can end within 1 cm⁻¹ of a mode, and so at a crossing that the table leaves out.

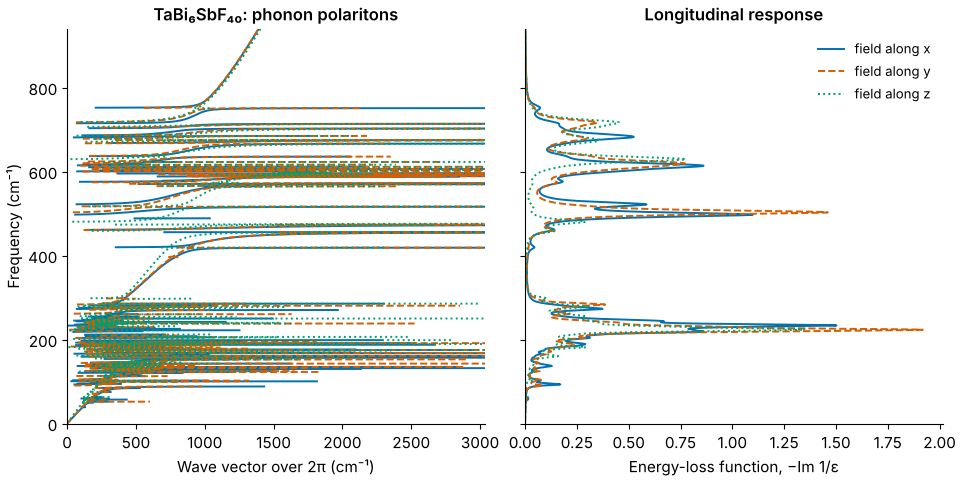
Left: the dispersion of light in ordering F1-1 (P1), without damping, for a field along each Cartesian axis. No wave travels where a curve is missing. Right: the energy-loss function with the assumed widths, which peaks at the longitudinal frequencies.

The widest ranges over which it is hyperbolic without a break, on a grid with steps of 0.16 cm⁻¹, are 474–509, 608–630 and 157–169 cm⁻¹.

## Ordering F1-6 (P1)

It stands for 22% of the polymorph at 300 K. Its modes are its own, so what follows isn't averaged with other orderings.

The modes are from r²SCAN+rVV10, and the response to a field from r²SCAN, in our DFT code.

Light and a polar vibration of the same frequency mix into a phonon polariton. Its wave vector is k = 2πν√ε(ν), where ε(ν) is ε∞ plus each mode's S/(ν₀² − ν²). The strengths S follow from the Born charges and the modes, and are printed in the log of the infrared spectrum.

With ε∞ of 2.597, 2.595 and 2.560 along x, y and z, and without damping, these give the following. A dash marks a negative permittivity, at which no wave travels. Only the diagonal is used, which is approximate in a crystal of this low symmetry.

| cm⁻¹ | ε xx | ε yy | ε zz | k/2π along x, y, z's fields (cm⁻¹) |
| --- | --- | --- | --- | --- |
| 10.4 | 7.85 | 7.31 | 4.84 | 29 28 23 |
| 20.4 | 7.95 | 7.40 | 4.87 | 58 55 45 |
| 30.4 | 8.15 | 7.56 | 4.93 | 87 84 67 |
| 40.4 | 8.44 | 7.61 | 4.76 | 117 111 88 |
| 50.4 | 7.57 | 1.98 | 3.92 | 139 71 100 |
| 60.4 | 8.53 | 7.28 | 5.14 | 176 163 137 |
| 70.4 | 10.42 | 8.80 | 5.04 | 227 209 158 |
| 80.4 | 14.41 | 10.71 | 5.35 | 305 263 186 |
| 90.4 | -5.93 | 4.82 | 5.86 | – 198 219 |
| 100.4 | -0.27 | -0.95 | 5.24 | – – 230 |
| 110.4 | 8.50 | 8.26 | 6.36 | 322 317 278 |
| 120.4 | 14.92 | 19.30 | 8.74 | 465 529 356 |
| 130.4 | -0.20 | 10.58 | 7.56 | – 424 359 |
| 140.4 | -327.00 | -30.17 | -29.47 | – – – |
| 150.4 | 21.95 | 23.33 | 14.98 | 705 726 582 |
| 160.4 | -37.08 | -116.91 | -1.68 | – – – |
| 170.4 | 4.34 | -9.17 | -0.56 | 355 – – |
| 180.4 | -6.88 | -1.70 | 3.68 | – – 346 |
| 190.4 | -9.87 | -27.74 | -21.56 | – – – |
| 200.4 | -20.86 | -19.88 | 6.36 | – – 505 |
| 210.4 | -1.94 | -2.90 | -45.91 | – – – |
| 220.4 | 0.92 | -0.73 | -1.92 | 211 – – |
| 230.4 | 1.33 | 3.04 | 0.42 | 266 402 149 |
| 240.4 | 1.34 | 2.41 | 1.44 | 278 373 288 |
| 250.4 | 0.96 | 1.15 | 1.22 | 246 268 277 |
| 260.4 | 2.07 | 2.11 | 2.10 | 374 379 378 |
| 270.4 | 0.53 | 2.17 | 0.17 | 196 399 111 |
| 280.4 | 0.78 | 0.25 | 1.15 | 248 139 301 |
| 290.4 | 1.64 | 1.60 | 1.59 | 372 368 366 |
| 300.4 | 2.00 | 1.96 | 1.86 | 425 421 410 |
| 310.4 | 2.23 | 2.20 | 2.04 | 464 461 443 |
| 320.4 | 2.43 | 2.40 | 2.17 | 499 496 472 |
| 330.4 | 2.61 | 2.57 | 2.29 | 533 529 500 |
| 340.4 | 2.77 | 2.73 | 2.38 | 567 562 526 |
| 350.4 | 2.94 | 2.88 | 2.47 | 601 595 551 |
| 360.4 | 3.11 | 3.04 | 2.56 | 636 628 576 |
| 370.4 | 3.30 | 3.20 | 2.64 | 673 663 602 |
| 380.4 | 3.51 | 3.39 | 2.72 | 713 700 627 |
| 390.4 | 3.78 | 3.61 | 2.80 | 759 742 654 |
| 400.4 | 4.25 | 3.95 | 2.90 | 826 795 682 |
| 410.4 | 3.22 | 3.74 | 2.87 | 737 793 696 |
| 420.4 | 4.43 | 4.38 | 3.10 | 885 880 740 |
| 430.4 | 5.15 | 4.98 | 3.27 | 976 961 778 |
| 440.4 | 6.24 | 5.94 | 3.53 | 1100 1074 827 |
| 450.4 | 8.52 | 7.93 | 4.03 | 1315 1269 904 |
| 460.4 | 21.02 | 17.01 | 5.86 | 2111 1899 1114 |
| 470.4 | -28.98 | -35.47 | -5.58 | – – – |
| 480.4 | -4.39 | -4.30 | 1.29 | – – 546 |
| 490.4 | -0.66 | -0.86 | 2.14 | – – 717 |
| 500.4 | -1.72 | 0.57 | 2.53 | – 376 796 |
| 510.4 | 0.06 | -0.42 | 2.21 | 123 – 758 |
| 520.4 | 0.95 | 1.06 | 2.70 | 506 536 855 |
| 530.4 | 1.47 | 1.61 | 2.91 | 642 673 905 |
| 540.4 | 1.91 | 2.05 | 3.12 | 747 775 954 |
| 550.4 | 2.40 | 2.54 | 3.36 | 852 877 1009 |
| 560.4 | 3.22 | 3.34 | 3.77 | 1006 1025 1089 |
| 570.4 | 7.75 | 27.95 | 6.69 | 1588 3016 1475 |
| 580.4 | 2.27 | 2.95 | 4.20 | 874 997 1190 |
| 590.4 | -29.35 | 0.69 | 5.04 | – 491 1325 |
| 600.4 | -32.63 | -33.09 | 9.49 | – – 1849 |
| 610.4 | -0.33 | -0.23 | 3.34 | – – 1116 |
| 620.4 | -0.07 | 0.43 | -1.27 | – 406 – |
| 630.4 | 1.12 | 1.34 | 1.15 | 668 730 675 |
| 640.4 | 1.37 | 1.27 | 1.08 | 750 722 665 |
| 650.4 | 1.82 | 1.98 | 2.60 | 878 916 1048 |
| 660.4 | 2.69 | 5.11 | 12.87 | 1083 1493 2370 |
| 670.4 | 10.91 | 21.79 | 2.25 | 2215 3129 1005 |
| 680.4 | -0.80 | 1.05 | 2.05 | – 696 973 |
| 690.4 | 1.03 | 1.41 | 1.60 | 700 820 872 |
| 700.4 | 1.80 | 2.29 | 5.35 | 941 1059 1620 |
| 710.4 | 0.52 | -0.02 | 0.46 | 513 – 484 |
| 720.4 | 1.32 | 1.17 | 1.16 | 828 779 778 |
| 730.4 | 1.57 | 1.45 | 1.42 | 915 878 871 |
| 740.4 | 1.99 | 1.68 | 1.58 | 1044 961 930 |
| 750.4 | 1.40 | 1.56 | 1.68 | 887 936 972 |
| 760.4 | 1.63 | 1.69 | 1.76 | 970 987 1009 |
| 770.4 | 1.72 | 1.76 | 1.83 | 1011 1021 1041 |
| 780.4 | 1.79 | 1.81 | 1.88 | 1043 1051 1070 |
| 790.4 | 1.84 | 1.86 | 1.93 | 1072 1078 1097 |
| 800.4 | 1.88 | 1.90 | 1.97 | 1098 1103 1123 |
| 810.4 | 1.92 | 1.94 | 2.00 | 1122 1128 1147 |
| 820.4 | 1.95 | 1.97 | 2.03 | 1146 1151 1170 |
| 830.4 | 1.98 | 2.00 | 2.06 | 1169 1173 1192 |
| 840.4 | 2.01 | 2.02 | 2.09 | 1191 1195 1214 |
| 850.4 | 2.03 | 2.05 | 2.11 | 1212 1216 1235 |
| 860.4 | 2.05 | 2.07 | 2.13 | 1233 1237 1256 |
| 870.4 | 2.07 | 2.09 | 2.15 | 1254 1258 1276 |
| 880.4 | 2.09 | 2.11 | 2.17 | 1274 1278 1296 |
| 890.4 | 2.11 | 2.12 | 2.18 | 1294 1298 1315 |
| 900.4 | 2.13 | 2.14 | 2.20 | 1313 1317 1334 |
| 910.4 | 2.14 | 2.16 | 2.21 | 1333 1337 1353 |
| 920.4 | 2.16 | 2.17 | 2.22 | 1352 1356 1372 |
| 930.4 | 2.17 | 2.18 | 2.24 | 1371 1375 1391 |

Where some of the whole tensor's principal values are negative and others positive the crystal is hyperbolic, and guides light on cones. These are the ranges over which the number of negative values stays the same, leaving out those narrower than 3 cm⁻¹:

| From (cm⁻¹) | To (cm⁻¹) | Signs |
| --- | --- | --- |
| 187 | 190 | two negative |
| 197 | 200 | one principal value negative |
| 200 | 204 | two negative |
| 211 | 215 | all three negative |
| 216 | 219 | two negative |
| 225 | 229 | one principal value negative |
| 264 | 268 | one principal value negative |
| 268 | 272 | one principal value negative |
| 468 | 493 | two negative |
| 493 | 497 | one principal value negative |
| 498 | 507 | one principal value negative |
| 510 | 515 | one principal value negative |
| 614 | 622 | one principal value negative |
| 623 | 629 | one principal value negative |
| 635 | 639 | one principal value negative |
| 662 | 671 | one principal value negative |
| 672 | 676 | one principal value negative |
| 676 | 682 | one principal value negative |
| 702 | 706 | one principal value negative |
| 708 | 713 | one principal value negative |

A flat face binds a surface polariton near where ε rises through −1, and a small sphere resonates where it rises through −2. Taking each axis as if it were isotropic, and leaving out crossings that lie within 1 cm⁻¹ of a mode with strength along that axis:

| Axis | ε = −1 (cm⁻¹) | ε = −2 (cm⁻¹) |
| --- | --- | --- |
| x | 92, 130, 199, 214, 223, 269, 489, 502, 596, 603, 680, 708 | 92, 130, 199, 486, 500, 595, 679, 708 |
| y | 181, 184, 189, 214, 279, 490, 509, 615, 663, 674, 709 | 180, 194, 486, 509, 673, 708 |
| z | 159, 269, 473, 621, 625, 636, 667, 705 | 170, 217, 269, 472, 618, 666, 704 |

With a break of under 0.5 cm⁻¹ taken as none, the widest band in which ε is under −1 is 467.4–489.2 cm⁻¹ along x, 468.1–489.8 cm⁻¹ along y and 210.3–218.4 cm⁻¹ along z. Such a band can end within 1 cm⁻¹ of a mode, and so at a crossing that the table leaves out.

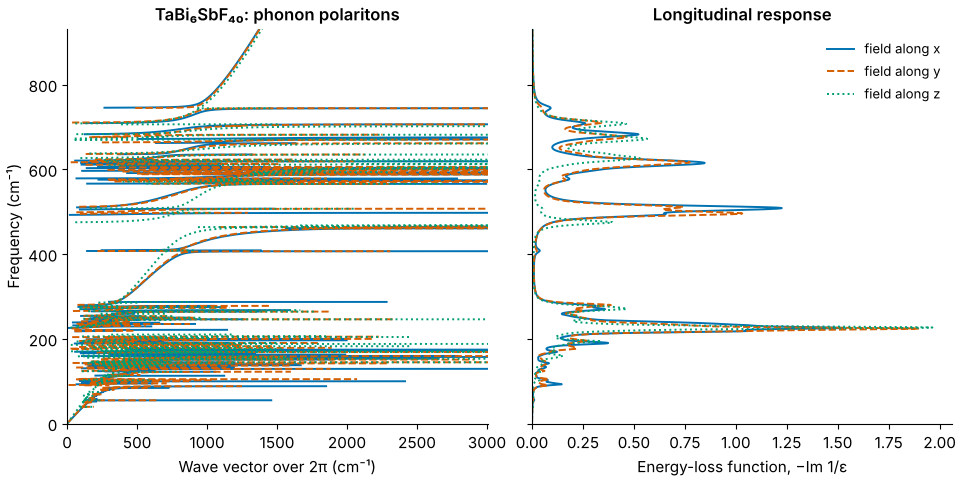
Left: the dispersion of light in ordering F1-6 (P1), without damping, for a field along each Cartesian axis. No wave travels where a curve is missing. Right: the energy-loss function with the assumed widths, which peaks at the longitudinal frequencies.

The widest ranges over which it is hyperbolic without a break, on a grid with steps of 0.16 cm⁻¹, are 467–515, 662–676 and 158–169 cm⁻¹.
